# Thermal conductivity of the lattice: Rb3Cu2SeBr3, polymorph S1

The DFT runs are in VASP (r²SCAN+rVV10).

The nominal charges in Rb3Cu2SeBr3 are Rb +1, Cu +1, Se -2 and Br -1.

The phonons here are calculated in the learned interatomic potential that was used for the structure search.

Phonons carry heat in two ways. Each mode travels as a particle until it is scattered, which gives κ = Σ c·v·v·τ/V from its heat capacity c, group velocity v and lifetime τ. Where branches lie closer together than their widths, heat also passes between them like a wave. That second part, the coherence, comes from the terms of the Green–Kubo formula that join two different branches at one wave vector, each weighted by a Lorentzian of their difference in frequency with the sum of their widths. It is negligible in simple crystals, but its share grows with temperature, and it can dominate in large or soft cells. Both need the modes' widths, and so the cubic part of the energy.

## Polymorph S1

The structure (36 atoms in the primitive cell) is at rest in the potential, and its harmonic constants come from a supercell of 1332 atoms.

### How anharmonic it is

Six supercells were drawn at each temperature from the harmonic phonons' own distribution of displacements, with zero-point motion and without modes under 0.3 THz. The measure is the rms of the force that the harmonic constants miss, over the rms of the whole force. The test's supercell is smaller than the phonons', and has harmonic constants of its own. Perturbation theory is taken here to be rough where that passes 0.4.

| T (K) | All atoms | Cu | Se | Br | Rb |
| --- | --- | --- | --- | --- | --- |
| 100 | 0.209 | 0.216 | 0.180 | 0.232 | 0.225 |
| 300 | 0.338 | 0.343 | 0.270 | 0.367 | 0.374 |
| 600 | 0.500 | 0.522 | 0.407 | 0.513 | 0.524 |

### Third-order force constants

Each atom of the primitive cell was moved by ±0.03 Å along each axis, together with each atom within 6.75 Å of it, in a supercell of 216 atoms. That took 49,680 supercells. From the force F on a third atom, Φ = −[F(+,+) − F(+,−) − F(−,+) + F(−,−)]/(4h²), where h is the step. The constants were kept for the 31,386 ordered sets of three atoms, the first in the primitive cell, that all lie within that range of one another. They should not depend on the order of the three, and averaging over the orders changed them by 1.06%. They should also sum to zero over any one atom, since moving the whole crystal costs nothing. The cut-off breaks that rule slightly, and restoring it changed them by 0.50%.

### Widths

A mode decays into two others, or merges with one, at a rate given by the golden rule, and its width is that rate over 2π. The sum runs over a mesh of 210 wave vectors, of which 64 are distinct, with tetrahedra for the conservation of energy. Natural isotopes add a width that doesn't depend on temperature. Widths here are full widths in THz, and a lifetime is τ = 1/(2π × width). These are the optical modes at Γ. The rule fails for a mode that is wider than its frequency, and overstates the isotopes' width in a flat branch. No separate long-range electric term is added to the phonons, so the splitting of longitudinal from transverse optical modes is missing at Γ and rough near it.

| Mode | THz | Width at 100 K | 300 K | 600 K | From isotopes | Lifetime at 300 K (ps) |
| --- | --- | --- | --- | --- | --- | --- |
| 4 | 0.28 | 0.0018 | 0.0059 | 0.0118 | 0.0000 | 27.2 |
| 5 | 0.35 | 0.0018 | 0.0060 | 0.0121 | 0.0000 | 26.5 |
| 6 | 0.38 | 0.0085 | 0.0275 | 0.0554 | 0.0000 | 5.78 |
| 7 | 0.40 | 0.0043 | 0.0140 | 0.0282 | 0.0000 | 11.4 |
| 8 | 0.61 | 0.0046 | 0.0149 | 0.0299 | 0.0000 | 10.7 |
| 9 | 0.69 | 0.0053 | 0.0173 | 0.0348 | 0.0000 | 9.22 |
| 10 | 0.70 | 0.0045 | 0.0147 | 0.0296 | 0.0000 | 10.8 |
| 11 | 0.80 | 0.0083 | 0.0268 | 0.0541 | 0.0000 | 5.92 |
| 12 | 0.84 | 0.0126 | 0.0411 | 0.0829 | 0.0000 | 3.87 |
| 13 | 0.88 | 0.0076 | 0.0244 | 0.0492 | 0.0000 | 6.51 |
| 14 | 0.96 | 0.0097 | 0.0317 | 0.0638 | 0.0001 | 5.02 |
| 15 | 1.03 | 0.0039 | 0.0126 | 0.0254 | 0.0001 | 12.6 |
| 16 | 1.04 | 0.0100 | 0.0333 | 0.0672 | 0.0001 | 4.78 |
| 17 | 1.06 | 0.0033 | 0.0107 | 0.0215 | 0.0001 | 14.9 |
| 18 | 1.10 | 0.0083 | 0.0265 | 0.0533 | 0.0001 | 5.99 |
| 19 | 1.21 | 0.0130 | 0.0422 | 0.0851 | 0.0001 | 3.76 |
| 20 | 1.25 | 0.0129 | 0.0426 | 0.0860 | 0.0002 | 3.72 |
| 21 | 1.29 | 0.0173 | 0.0560 | 0.1128 | 0.0002 | 2.83 |
| 22 | 1.34 | 0.0071 | 0.0227 | 0.0458 | 0.0001 | 6.96 |
| 23 | 1.35 | 0.0073 | 0.0238 | 0.0479 | 0.0001 | 6.66 |
| 24 | 1.40 | 0.0077 | 0.0251 | 0.0506 | 0.0001 | 6.31 |
| 25 | 1.41 | 0.0205 | 0.0670 | 0.1352 | 0.0002 | 2.37 |
| 26 | 1.46 | 0.0099 | 0.0318 | 0.0641 | 0.0001 | 4.98 |
| 27 | 1.52 | 0.0383 | 0.1259 | 0.2541 | 0.0002 | 1.26 |
| 28 | 1.54 | 0.0200 | 0.0647 | 0.1303 | 0.0002 | 2.45 |
| 29 | 1.58 | 0.0108 | 0.0355 | 0.0718 | 0.0002 | 4.45 |
| 30 | 1.60 | 0.0090 | 0.0297 | 0.0599 | 0.0002 | 5.33 |
| 31 | 1.65 | 0.0113 | 0.0358 | 0.0720 | 0.0002 | 4.42 |
| 32 | 1.69 | 0.0111 | 0.0354 | 0.0713 | 0.0002 | 4.46 |
| 33 | 1.70 | 0.0157 | 0.0516 | 0.1041 | 0.0002 | 3.07 |
| 34 | 1.75 | 0.0072 | 0.0232 | 0.0467 | 0.0002 | 6.80 |
| 35 | 1.78 | 0.0118 | 0.0379 | 0.0764 | 0.0002 | 4.17 |
| 36 | 1.79 | 0.0019 | 0.0062 | 0.0125 | 0.0002 | 24.8 |
| 37 | 1.83 | 0.0206 | 0.0671 | 0.1353 | 0.0002 | 2.36 |
| 38 | 1.93 | 0.0183 | 0.0582 | 0.1171 | 0.0003 | 2.72 |
| 39 | 1.95 | 0.0304 | 0.1003 | 0.2025 | 0.0004 | 1.58 |
| 40 | 2.01 | 0.0165 | 0.0526 | 0.1059 | 0.0004 | 3.00 |
| 41 | 2.11 | 0.0201 | 0.0639 | 0.1285 | 0.0004 | 2.48 |
| 42 | 2.12 | 0.0569 | 0.1858 | 0.3748 | 0.0012 | 0.851 |
| 43 | 2.15 | 0.0408 | 0.1321 | 0.2663 | 0.0005 | 1.20 |
| 44 | 2.20 | 0.0194 | 0.0620 | 0.1248 | 0.0005 | 2.55 |
| 45 | 2.24 | 0.0191 | 0.0598 | 0.1201 | 0.0007 | 2.63 |
| 46 | 2.25 | 0.0233 | 0.0736 | 0.1480 | 0.0006 | 2.14 |
| 47 | 2.31 | 0.0199 | 0.0610 | 0.1222 | 0.0007 | 2.58 |
| 48 | 2.40 | 0.0181 | 0.0568 | 0.1142 | 0.0008 | 2.76 |
| 49 | 2.40 | 0.0200 | 0.0617 | 0.1238 | 0.0008 | 2.55 |
| 50 | 2.47 | 0.0172 | 0.0531 | 0.1067 | 0.0004 | 2.97 |
| 51 | 2.55 | 0.0126 | 0.0390 | 0.0783 | 0.0010 | 3.98 |
| 52 | 2.58 | 0.0182 | 0.0566 | 0.1136 | 0.0007 | 2.78 |
| 53 | 2.59 | 0.0243 | 0.0733 | 0.1467 | 0.0006 | 2.15 |
| 54 | 2.70 | 0.0108 | 0.0328 | 0.0656 | 0.0014 | 4.66 |
| 55 | 2.71 | 0.0201 | 0.0608 | 0.1217 | 0.0011 | 2.57 |
| 56 | 2.72 | 0.0350 | 0.1092 | 0.2195 | 0.0011 | 1.44 |
| 57 | 2.73 | 0.0304 | 0.0935 | 0.1876 | 0.0009 | 1.69 |
| 58 | 2.76 | 0.0404 | 0.1273 | 0.2563 | 0.0009 | 1.24 |
| 59 | 2.80 | 0.0103 | 0.0314 | 0.0629 | 0.0016 | 4.83 |
| 60 | 2.81 | 0.0429 | 0.1335 | 0.2683 | 0.0013 | 1.18 |
| 61 | 2.85 | 0.0194 | 0.0582 | 0.1165 | 0.0012 | 2.68 |
| 62 | 2.86 | 0.0202 | 0.0614 | 0.1229 | 0.0018 | 2.52 |
| 63 | 2.87 | 0.0250 | 0.0768 | 0.1540 | 0.0015 | 2.04 |
| 64 | 2.89 | 0.0096 | 0.0283 | 0.0565 | 0.0020 | 5.25 |
| 65 | 2.93 | 0.0309 | 0.0925 | 0.1851 | 0.0018 | 1.69 |
| 66 | 2.94 | 0.0192 | 0.0575 | 0.1150 | 0.0019 | 2.68 |
| 67 | 2.95 | 0.0203 | 0.0606 | 0.1213 | 0.0022 | 2.53 |
| 68 | 2.99 | 0.0147 | 0.0450 | 0.0903 | 0.0016 | 3.41 |
| 69 | 2.99 | 0.0190 | 0.0599 | 0.1206 | 0.0016 | 2.59 |
| 70 | 3.00 | 0.0143 | 0.0435 | 0.0872 | 0.0022 | 3.48 |
| 71 | 3.01 | 0.0120 | 0.0367 | 0.0736 | 0.0024 | 4.07 |
| 72 | 3.03 | 0.0117 | 0.0350 | 0.0700 | 0.0037 | 4.12 |
| 73 | 3.04 | 0.0107 | 0.0317 | 0.0634 | 0.0049 | 4.35 |
| 74 | 3.07 | 0.0114 | 0.0335 | 0.0669 | 0.0022 | 4.46 |
| 75 | 3.08 | 0.0284 | 0.0861 | 0.1724 | 0.0017 | 1.81 |
| 76 | 3.08 | 0.0112 | 0.0329 | 0.0658 | 0.0019 | 4.57 |
| 77 | 3.11 | 0.0083 | 0.0243 | 0.0485 | 0.0010 | 6.30 |
| 78 | 3.12 | 0.0276 | 0.0843 | 0.1691 | 0.0005 | 1.88 |
| 79 | 3.12 | 0.0107 | 0.0322 | 0.0645 | 0.0008 | 4.82 |
| 80 | 3.13 | 0.0060 | 0.0174 | 0.0347 | 0.0009 | 8.71 |
| 81 | 3.15 | 0.0497 | 0.1501 | 0.3008 | 0.0009 | 1.05 |
| 82 | 3.21 | 0.1068 | 0.3278 | 0.6578 | 0.0022 | 0.482 |
| 83 | 3.24 | 0.0558 | 0.1640 | 0.3274 | 0.0004 | 0.968 |
| 84 | 3.26 | 0.0641 | 0.2089 | 0.4222 | 0.0038 | 0.749 |
| 85 | 3.37 | 0.0698 | 0.2081 | 0.4164 | 0.0007 | 0.762 |
| 86 | 3.57 | 0.1118 | 0.3249 | 0.6481 | 0.0007 | 0.489 |
| 87 | 3.64 | 0.1121 | 0.3315 | 0.6628 | 0.0006 | 0.479 |
| 88 | 3.78 | 0.1074 | 0.3164 | 0.6323 | 0.0017 | 0.500 |
| 89 | 3.87 | 0.0925 | 0.2843 | 0.5711 | 0.0024 | 0.555 |
| 90 | 3.87 | 0.1319 | 0.3876 | 0.7744 | 0.0017 | 0.409 |
| 91 | 3.88 | 0.1033 | 0.3097 | 0.6203 | 0.0014 | 0.512 |
| 92 | 4.08 | 0.1110 | 0.3379 | 0.6782 | 0.0114 | 0.456 |
| 93 | 4.35 | 0.1367 | 0.4118 | 0.8254 | 0.0002 | 0.386 |
| 94 | 5.06 | 0.0638 | 0.2004 | 0.4038 | 0.0008 | 0.791 |
| 95 | 5.09 | 0.0679 | 0.2163 | 0.4368 | 0.0199 | 0.674 |
| 96 | 5.50 | 0.1147 | 0.3268 | 0.6512 | 0.0018 | 0.484 |
| 97 | 5.52 | 0.1140 | 0.3226 | 0.6423 | 0.0007 | 0.492 |
| 98 | 5.61 | 0.0627 | 0.1898 | 0.3810 | 0.0019 | 0.830 |
| 99 | 5.73 | 0.0604 | 0.1778 | 0.3557 | 0.0021 | 0.885 |
| 100 | 5.90 | 0.0949 | 0.2936 | 0.5909 | 0.0030 | 0.537 |
| 101 | 6.41 | 0.0456 | 0.1283 | 0.2552 | 0.0025 | 1.22 |
| 102 | 6.75 | 0.0852 | 0.2385 | 0.4742 | 0.0085 | 0.644 |
| 103 | 7.59 | 0.1393 | 0.3671 | 0.7245 | 0.0000 | 0.434 |
| 104 | 7.79 | 0.1189 | 0.3068 | 0.6038 | 0.0153 | 0.494 |
| 105 | 8.11 | 0.0742 | 0.1936 | 0.3815 | 0.0096 | 0.783 |
| 106 | 8.59 | 0.0641 | 0.1590 | 0.3112 | 0.0266 | 0.857 |
| 107 | 9.08 | 0.1545 | 0.3734 | 0.7283 | 0.0263 | 0.398 |
| 108 | 9.23 | 0.0845 | 0.2046 | 0.3991 | 0.0309 | 0.676 |

Over the whole mesh at 300 K, with the branches numbered by frequency and the means weighted by heat capacity:

| Branch | Mean THz | Heat capacity (kJ/(m³ K)) | Mean speed (km/s) | Mean width (THz) | Particle conductivity (mW/(m K)) |
| --- | --- | --- | --- | --- | --- |
| 1 | 0.75 | 11.5 | 0.879 | 0.0239 | 42.7 |
| 2 | 0.77 | 11.6 | 0.835 | 0.0235 | 42.2 |
| 3 | 0.83 | 11.6 | 0.860 | 0.0291 | 31.1 |
| 4 | 0.88 | 11.6 | 0.793 | 0.0284 | 27.8 |
| 5 | 0.94 | 11.6 | 0.772 | 0.0260 | 21.6 |
| 6 | 0.99 | 11.6 | 0.935 | 0.0309 | 25.9 |
| 7 | 1.04 | 11.6 | 0.977 | 0.0278 | 31.2 |
| 8 | 1.07 | 11.6 | 0.966 | 0.0302 | 30.8 |
| 9 | 1.11 | 11.6 | 0.838 | 0.0330 | 21.1 |
| 10 | 1.14 | 11.6 | 0.829 | 0.0333 | 22.0 |
| 11 | 1.19 | 11.6 | 0.800 | 0.0328 | 18.5 |
| 12 | 1.23 | 11.6 | 0.754 | 0.0339 | 15.0 |
| 13 | 1.27 | 11.6 | 0.693 | 0.0377 | 12.8 |
| 14 | 1.31 | 11.6 | 0.774 | 0.0359 | 13.8 |
| 15 | 1.35 | 11.6 | 0.711 | 0.0395 | 11.2 |
| 16 | 1.38 | 11.6 | 0.818 | 0.0407 | 13.9 |
| 17 | 1.42 | 11.6 | 0.720 | 0.0415 | 10.8 |
| 18 | 1.46 | 11.6 | 0.781 | 0.0467 | 12.7 |
| 19 | 1.49 | 11.6 | 0.998 | 0.0435 | 26.7 |
| 20 | 1.52 | 11.6 | 0.898 | 0.0451 | 20.0 |
| 21 | 1.56 | 11.6 | 0.853 | 0.0452 | 16.3 |
| 22 | 1.58 | 11.6 | 0.841 | 0.0471 | 15.1 |
| 23 | 1.62 | 11.6 | 0.697 | 0.0470 | 10.3 |
| 24 | 1.66 | 11.6 | 0.656 | 0.0512 | 8.0 |
| 25 | 1.69 | 11.6 | 0.576 | 0.0486 | 6.7 |
| 26 | 1.72 | 11.6 | 0.607 | 0.0540 | 8.3 |
| 27 | 1.76 | 11.6 | 0.578 | 0.0537 | 6.2 |
| 28 | 1.79 | 11.6 | 0.597 | 0.0545 | 6.0 |
| 29 | 1.82 | 11.6 | 0.643 | 0.0557 | 6.5 |
| 30 | 1.84 | 11.6 | 0.717 | 0.0585 | 8.9 |
| 31 | 1.87 | 11.6 | 0.582 | 0.0582 | 6.8 |
| 32 | 1.90 | 11.6 | 0.614 | 0.0602 | 5.4 |
| 33 | 1.93 | 11.6 | 0.636 | 0.0609 | 6.4 |
| 34 | 1.97 | 11.6 | 0.679 | 0.0636 | 7.1 |
| 35 | 2.00 | 11.6 | 0.791 | 0.0615 | 12.8 |
| 36 | 2.03 | 11.5 | 0.728 | 0.0612 | 10.0 |
| 37 | 2.06 | 11.5 | 0.584 | 0.0674 | 5.7 |
| 38 | 2.09 | 11.5 | 0.572 | 0.0709 | 4.0 |
| 39 | 2.12 | 11.5 | 0.652 | 0.0680 | 7.4 |
| 40 | 2.16 | 11.5 | 0.534 | 0.0675 | 5.1 |
| 41 | 2.19 | 11.5 | 0.476 | 0.0734 | 4.9 |
| 42 | 2.22 | 11.5 | 0.496 | 0.0738 | 4.5 |
| 43 | 2.26 | 11.5 | 0.483 | 0.0685 | 3.3 |
| 44 | 2.30 | 11.5 | 0.367 | 0.0625 | 2.4 |
| 45 | 2.33 | 11.5 | 0.483 | 0.0634 | 5.0 |
| 46 | 2.35 | 11.5 | 0.375 | 0.0699 | 1.8 |
| 47 | 2.40 | 11.5 | 0.286 | 0.0687 | 1.0 |
| 48 | 2.43 | 11.5 | 0.320 | 0.0655 | 1.8 |
| 49 | 2.46 | 11.5 | 0.422 | 0.0694 | 2.6 |
| 50 | 2.50 | 11.5 | 0.408 | 0.0695 | 2.3 |
| 51 | 2.53 | 11.5 | 0.330 | 0.0707 | 1.4 |
| 52 | 2.56 | 11.5 | 0.403 | 0.0637 | 3.2 |
| 53 | 2.58 | 11.5 | 0.392 | 0.0661 | 3.0 |
| 54 | 2.61 | 11.5 | 0.444 | 0.0694 | 4.6 |
| 55 | 2.64 | 11.5 | 0.564 | 0.0611 | 5.8 |
| 56 | 2.66 | 11.5 | 0.448 | 0.0666 | 3.7 |
| 57 | 2.68 | 11.5 | 0.417 | 0.0603 | 3.3 |
| 58 | 2.70 | 11.5 | 0.375 | 0.0626 | 2.6 |
| 59 | 2.73 | 11.5 | 0.362 | 0.0673 | 1.8 |
| 60 | 2.75 | 11.5 | 0.305 | 0.0646 | 1.3 |
| 61 | 2.77 | 11.5 | 0.316 | 0.0636 | 1.3 |
| 62 | 2.79 | 11.5 | 0.314 | 0.0594 | 1.6 |
| 63 | 2.81 | 11.5 | 0.317 | 0.0584 | 1.5 |
| 64 | 2.82 | 11.5 | 0.346 | 0.0583 | 2.0 |
| 65 | 2.84 | 11.5 | 0.362 | 0.0605 | 2.5 |
| 66 | 2.86 | 11.4 | 0.365 | 0.0562 | 2.6 |
| 67 | 2.87 | 11.4 | 0.398 | 0.0531 | 3.8 |
| 68 | 2.89 | 11.4 | 0.363 | 0.0531 | 3.7 |
| 69 | 2.91 | 11.4 | 0.348 | 0.0572 | 3.3 |
| 70 | 2.93 | 11.4 | 0.267 | 0.0580 | 1.6 |
| 71 | 2.95 | 11.4 | 0.270 | 0.0675 | 1.1 |
| 72 | 2.96 | 11.4 | 0.246 | 0.0641 | 1.0 |
| 73 | 2.98 | 11.4 | 0.251 | 0.0555 | 0.9 |
| 74 | 2.99 | 11.4 | 0.290 | 0.0542 | 1.5 |
| 75 | 3.00 | 11.4 | 0.248 | 0.0566 | 1.2 |
| 76 | 3.02 | 11.4 | 0.262 | 0.0563 | 1.5 |
| 77 | 3.03 | 11.4 | 0.216 | 0.0608 | 1.1 |
| 78 | 3.05 | 11.4 | 0.265 | 0.0730 | 0.9 |
| 79 | 3.08 | 11.4 | 0.332 | 0.0958 | 0.9 |
| 80 | 3.11 | 11.4 | 0.275 | 0.1266 | 0.7 |
| 81 | 3.15 | 11.4 | 0.298 | 0.1307 | 0.8 |
| 82 | 3.19 | 11.4 | 0.454 | 0.1484 | 1.2 |
| 83 | 3.25 | 11.4 | 0.364 | 0.1904 | 0.7 |
| 84 | 3.30 | 11.4 | 0.449 | 0.2105 | 1.0 |
| 85 | 3.36 | 11.4 | 0.484 | 0.2126 | 1.0 |
| 86 | 3.42 | 11.4 | 0.551 | 0.2138 | 1.4 |
| 87 | 3.51 | 11.3 | 0.386 | 0.2512 | 0.5 |
| 88 | 3.57 | 11.3 | 0.484 | 0.2725 | 0.9 |
| 89 | 3.70 | 11.3 | 0.366 | 0.2510 | 0.4 |
| 90 | 3.75 | 11.3 | 0.326 | 0.2361 | 0.4 |
| 91 | 3.88 | 11.3 | 0.377 | 0.3184 | 0.4 |
| 92 | 3.97 | 11.3 | 0.333 | 0.3817 | 0.3 |
| 93 | 4.17 | 11.2 | 0.472 | 0.2724 | 0.7 |
| 94 | 4.38 | 11.2 | 0.936 | 0.2256 | 2.7 |
| 95 | 5.12 | 11.0 | 0.320 | 0.2459 | 0.3 |
| 96 | 5.25 | 11.0 | 0.416 | 0.3018 | 0.5 |
| 97 | 5.36 | 11.0 | 0.234 | 0.3602 | 0.2 |
| 98 | 5.42 | 10.9 | 0.376 | 0.2857 | 0.5 |
| 99 | 5.78 | 10.9 | 0.623 | 0.2032 | 1.3 |
| 100 | 6.01 | 10.8 | 0.601 | 0.1855 | 1.3 |
| 101 | 6.59 | 10.6 | 0.709 | 0.2347 | 1.5 |
| 102 | 6.88 | 10.5 | 0.574 | 0.2762 | 0.9 |
| 103 | 7.76 | 10.3 | 0.244 | 0.3762 | 0.1 |
| 104 | 7.91 | 10.2 | 0.318 | 0.3181 | 0.2 |
| 105 | 8.23 | 10.1 | 0.393 | 0.2437 | 0.4 |
| 106 | 8.53 | 10.0 | 0.352 | 0.2260 | 0.3 |
| 107 | 8.97 | 9.8 | 0.352 | 0.3170 | 0.2 |
| 108 | 9.11 | 9.8 | 0.294 | 0.2549 | 0.2 |

The heat capacity comes to 1.23 MJ/(m³ K), and the last column to 0.730 W/(m K). The mean mode moves at 0.52 km/s and has a width of 0.11 THz, against a mean spacing between branches of 9.24/108 = 0.086 THz. Weighted by the particle conductivity, the median speed is 1.12 km/s, the median lifetime 5.1 ps and the median mean free path 6.6 nm.

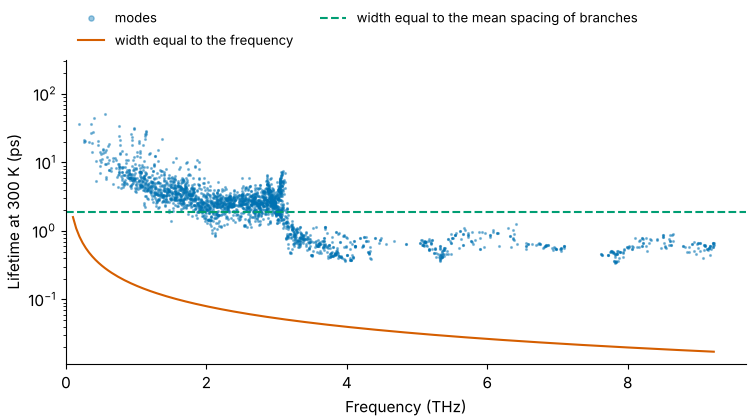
The lifetimes at 300 K of 2,500 modes of S1, picked at random from the mesh's distinct wave vectors. Modes below the dashed line overlap their neighbours, as do some above it where branches crowd. Below the solid line a mode would hardly oscillate, and none of those drawn lies there.

### The conductivity

Conductivities are in W/(m K). x, y and z are the Cartesian axes in which the conventional cell's unit vectors are a = (1.000, 0.000, 0.001), b = (0.000, 1.000, 0.000), c = (−0.024, 0.000, 1.000).

| T (K) | xx | yy | zz | yz | xz | xy | Mean as particles | Mean between branches | Mean in total | Width ÷ frequency, capped at 100%, mean by heat capacity |
| --- | --- | --- | --- | --- | --- | --- | --- | --- | --- | --- |
| 50 | 5.542 | 7.996 | 1.123 | 0.000 | −0.226 | 0.000 | 4.679 | 0.207 | 4.887 | 0.4% |
| 100 | 2.876 | 4.144 | 0.642 | 0.000 | −0.114 | 0.000 | 2.208 | 0.347 | 2.554 | 1.0% |
| 150 | 2.099 | 2.918 | 0.531 | 0.000 | −0.084 | 0.000 | 1.461 | 0.388 | 1.849 | 1.6% |
| 200 | 1.708 | 2.297 | 0.484 | 0.000 | −0.069 | 0.000 | 1.095 | 0.401 | 1.496 | 2.2% |
| 300 | 1.298 | 1.657 | 0.442 | 0.000 | −0.053 | 0.000 | 0.730 | 0.402 | 1.133 | 3.3% |
| 400 | 1.078 | 1.325 | 0.422 | 0.000 | −0.043 | 0.000 | 0.548 | 0.394 | 0.942 | 4.5% |
| 500 | 0.936 | 1.117 | 0.410 | 0.000 | −0.037 | 0.000 | 0.439 | 0.383 | 0.821 | 5.6% |
| 600 | 0.836 | 0.975 | 0.400 | 0.000 | −0.032 | 0.000 | 0.366 | 0.371 | 0.737 | 6.7% |
| 750 | 0.729 | 0.828 | 0.388 | 0.000 | −0.026 | 0.000 | 0.293 | 0.356 | 0.648 | 8.4% |
| 900 | 0.653 | 0.726 | 0.377 | 0.000 | −0.023 | 0.000 | 0.244 | 0.341 | 0.585 | 10.0% |

At 300 K the principal values are 0.439, 1.30 and 1.66, and the terms between branches give 36% of the mean. From 300 to 600 K the mean goes as T to the power −0.62, where particles with a classical heat capacity would give −1. The value at 50 K hangs on few modes, and is the least sure.

With the heat capacity C, the mean conductivity gives the diffusivity κ/C, which sets how fast a change of temperature spreads, and the effusivity √(κC), which sets how much heat a surface takes up.

| T (K) | κ (W/(m K)) | C (MJ/(m³ K)) | Diffusivity (mm²/s) | Effusivity (W √s/(m² K)) |
| --- | --- | --- | --- | --- |
| 100 | 2.55 | 1.05 | 2.44 | 1640 |
| 300 | 1.13 | 1.23 | 0.923 | 1180 |
| 600 | 0.737 | 1.25 | 0.590 | 960 |

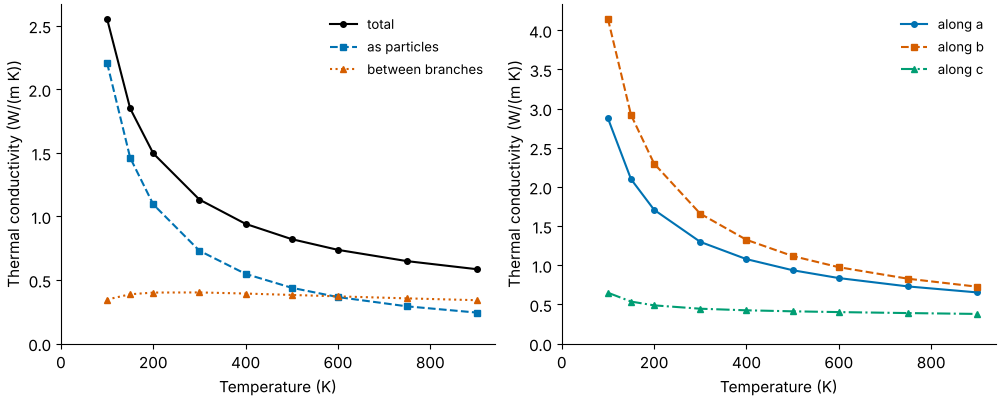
The lattice's thermal conductivity of S1, from the first run (on a mesh, with Lorentzian lines), as the mean over directions with its two parts (left), and in total along the conventional cell's axes (right).

### Which phonons carry it

| Frequency (THz) | Particle conductivity at 300 K (mW/(m K)) |
| --- | --- |
| 0.00 to 0.46 | 53.9 |
| 0.46 to 0.92 | 146.3 |
| 0.92 to 1.39 | 183.8 |
| 1.39 to 1.85 | 160.6 |
| 1.85 to 2.31 | 85.3 |
| 2.31 to 2.77 | 48.6 |
| 2.77 to 3.23 | 33.5 |
| 3.23 to 3.70 | 5.4 |
| 3.70 to 4.16 | 2.0 |
| 4.16 to 4.62 | 2.0 |
| 4.62 to 5.08 | 0.7 |
| 5.08 to 5.54 | 1.5 |
| 5.54 to 6.01 | 1.8 |
| 6.01 to 6.47 | 1.1 |
| 6.47 to 6.93 | 1.9 |
| 6.93 to 7.39 | 0.2 |
| 7.39 to 7.85 | 0.2 |
| 7.85 to 8.32 | 0.5 |
| 8.32 to 8.78 | 0.4 |
| 8.78 to 9.24 | 0.4 |

| Mean free path up to (nm) | Share of the particle conductivity |
| --- | --- |
| 0.24 | 0.3% |
| 0.48 | 1.3% |
| 0.96 | 4.7% |
| 1.9 | 12.0% |
| 3.9 | 28.2% |
| 7.7 | 57.4% |
| 15 | 87.5% |
| 31 | 95.0% |

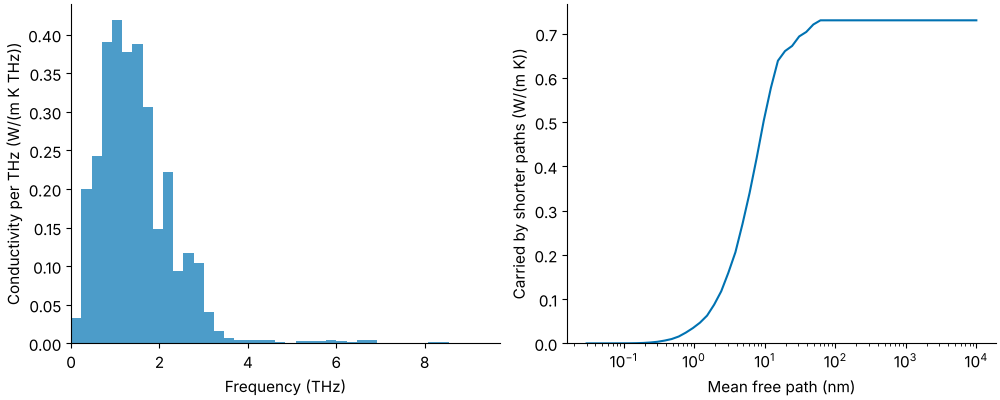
Which phonons of S1 carry the particle part of the conductivity at 300 K, by frequency (left) and accumulated over mean free path (right). Half of it comes from under 1.3 THz, and half from paths shorter than 6.6 nm.

Walls a distance L apart add a rate of about v/L to each mode. This is the mean conductivity with them, taking the terms between branches as unchanged, beside that of an isotopically pure crystal.

| T (K) | Large crystal | L = 10 nm | L = 30 nm | L = 100 nm | L = 1,000 nm | No isotopes |
| --- | --- | --- | --- | --- | --- | --- |
| 100 | 2.55 | 1.13 | 1.62 | 2.10 | 2.49 | 2.60 |
| 300 | 1.13 | 0.842 | 0.984 | 1.07 | 1.13 | 1.14 |
| 600 | 0.737 | 0.640 | 0.693 | 0.722 | 0.735 | 0.739 |

### Convergence

At 300 K, as means over directions in W/(m K):

| Run | Wave vectors | Range of the constants (Å) | As particles | Between branches | Total |
| --- | --- | --- | --- | --- | --- |
| Main | 210 | 6.75 | 0.730 | 0.402 | 1.133 |
| Coarser mesh | 54 | 6.75 | 0.689 | 0.406 | 1.095 |
| Coarser mesh and shorter range | 54 | 5.53 | 0.722 | 0.407 | 1.129 |

The bar below also uses the test against r²SCAN+rVV10 that was made for the thermal expansion, in which the potential's harmonic forces were 1.04 times DFT's, and its anharmonic ones 1.02 times.

The runs' differences give an error bar on the mean at 300 K. Where the finer mesh gives more, what a mesh misses is taken to go as its spacing. The particle part goes as the harmonic constants to the power 3.5, over the square of the cubic ones, and the coherence roughly as the root of the harmonic ones. Scaling each set to match DFT's forces gives the last two rows.

| Source | Arithmetic | Change (W/(m K)) |
| --- | --- | --- |
| Mesh, carried on to an endless one | (1.133 − 1.095)/(∛(210/54) − 1) | 0.066 |
| Range of the constants | 1.129 − 1.095 | 0.034 |
| The potential against DFT, in the particle part | 0.730 × (1.02²/1.04^3.5 − 1) | −0.068 |
| The potential against DFT, in the coherence | 0.402 × (1/√1.04 − 1) | −0.008 |

The root of the sum of their squares is 0.101 W/(m K).

A finite mesh misses the longest sound waves, and relaxation times treat collisions that keep the crystal momentum as if they resisted the flow. Both tend to make the value too low, and leaving out four-phonon scattering and defects makes it too high.

## The polymorph's values

At 300 K the mean is 1.13 ± 0.10 W/(m K). That bar is the mean's alone, and covers the mesh and the range of the third-order constants, and the potential's difference from DFT. It doesn't cover the harmonic supercell's size, four-phonon scattering, the shift of frequencies with temperature or defects, which may matter more.

At 300 K S1 conducts 1.30, 1.66 and 0.445 W/(m K) along its conventional axes a, b and c. Half of its particle part comes from mean free paths under 6.6 nm, and grains of 30 nm would bring the mean down to 0.984 W/(m K).

In S1 50% of the rms force at 600 K isn't harmonic, so its values at that temperature and above are rough. No separate long-range electric term is added to the phonons, so the splitting of longitudinal from transverse optical modes is missing at Γ and rough near it. The values are for a perfect crystal, and assume that the phase survives at each temperature.


